# Isotope shifts of the vibrations: DyZnBi2Cl11, polymorph F3

The nominal charges in DyZnBi2Cl11 are Dy +3, Zn +2, Bi +3 and Cl -1.

## Ordering F3-18 (P1)

It stands for 66% of the polymorph at 300 K. Its modes are its own, so what follows isn't averaged with other orderings.

The modes are from r²SCAN+rVV10, in our DFT code. The log of the vibrations tells of the 4f electrons.

Changing an isotope changes the masses and leaves the force constants alone, so the shifts show which atoms each line belongs to. The dynamical matrix was built again from the force constants that were calculated for the vibrations at Γ, with each of the elements below in turn given another mass, and modes were paired by the overlap of their eigenvectors. A star marks a pair whose squared overlap is under 0.7, where the new mass mixes neighbouring modes and the shift means little. The masses are physical constants.

| Element | Usual mass (amu) | Substituted mass (amu) |
| --- | --- | --- |
| Cl | 35.450 | 36.966 |
| Zn | 65.380 | 67.925 |

| cm⁻¹ | Symmetry | Cl's share (%), and shift with ³⁷Cl (cm⁻¹) | Zn's share (%), and shift with ⁶⁸Zn (cm⁻¹) |
| --- | --- | --- | --- |
| 23.2 | A | 36, -0.18 | 1, 0.00 |
| 25.4 | A | 30, -0.16 | 4, -0.02 |
| 27.2 | A | 34, -0.20 | 11, -0.06 |
| 31.6 | A | 28, -0.19 | 14, -0.09 |
| 33.8 | A | 29, -0.20 | 2, -0.02 |
| 34.2 | A | 35, -0.25 | 16, -0.11 |
| 36.2 | A | 25, -0.19 | 5, -0.04 |
| 37.7 | A | 18, -0.15 | 0, 0.00 |
| 40.1 | A | 17, -0.15 | 3, -0.02 |
| 41.7 | A | 26, -0.23 | 7, -0.06 |
| 43.5 | A | 29, -0.27 | 17, -0.15 |
| 44.3 | A | 18, -0.17 | 10, -0.07 |
| 47.8 | A | 25, -0.26 | 8, -0.08 |
| 48.3 | A | 24, -0.25 | 2, -0.02 |
| 50.9 | A | 22, -0.24 | 3, -0.03 |
| 53.8 | A | 22, -0.25 | 15, -0.17 |
| 55.6 | A | 35, -0.42 | 27, -0.28 |
| 56.5 | A | 42, -0.51 | 24, -0.25 |
| 61.3 | A | 42, -0.55 | 25, -0.31 |
| 63.0 | A | 51, -0.68 | 11, -0.14 |
| 64.5 | A | 33, -0.45 | 14, -0.17 |
| 67.6 | A | 64, -0.92 | 3, -0.04 |
| 70.6 | A | 67, -0.99 | 16, -0.22 |
| 71.0 | A | 59, -0.88 | 24, -0.33 |
| 74.5 | A | 56, -0.87 | 8, -0.12 |
| 75.2 | A | 57, -0.90 | 16, -0.22 |
| 77.5 | A | 75, -1.20 | 12, -0.19 |
| 80.1 | A | 75, -1.25 | 7, -0.11 |
| 82.8 | A | 55, -0.96 | 8, -0.14 |
| 83.5 | A | 53, -0.95 | 5, -0.07 |
| 86.1 | A | 68, -1.24 | 7, -0.14 |
| 86.8 | A | 70, -1.28 | 8, -0.12 |
| 87.6 | A | 73, -1.31 | 12, -0.20 |
| 89.0 | A | 46, -0.87 | 9, -0.15 |
| 91.7 | A | 79, -1.50 | 5, -0.10 |
| 93.3 | A | 70, -1.36 | 8, -0.15 |
| 95.3 | A | 62, -1.29 | 8, -0.14 |
| 95.8 | A | 69, -1.33 | 7, -0.12 |
| 96.4 | A | 67, -1.35 | 10, -0.18 |
| 99.4 | A | 77, -1.58 | 7, -0.14 |
| 100.2 | A | 65, -1.38 | 4, -0.10 |
| 101.1 | A | 81, -1.68 | 9, -0.18 |
| 102.4 | A | 69, -1.45 | 8, -0.14 |
| 103.6 | A | 55, -1.19 | 8, -0.16 |
| 104.8 | A | 62, -1.34 | 9, -0.15 |
| 107.1 | A | 76, -1.66 | 6, -0.12 |
| 109.4 | A | 75, -1.70 | 13, -0.26 |
| 111.3 | A | 78, -1.81 | 9, -0.19 |
| 114.4 | A | 68, -1.61 | 6, -0.14 |
| 115.0 | A | 70, -1.70 | 7, -0.12 |
| 117.8 | A | 81, -1.94 | 3, -0.06 |
| 121.4 | A | 80, -2.00 | 1, -0.03 |
| 122.5 | A | 84, -2.13 | 8, -0.20 |
| 125.5 | A | 86, -2.27 | 2, -0.07 |
| 125.8 | A | 78, -2.02 | 4, -0.10 |
| 126.9 | A | 76, -1.96 | 1, -0.03 |
| 129.2 | A | 76, -2.04 | 11, -0.27 |
| 129.7 | A | 83, -2.19 | 8, -0.19 |
| 134.0 | A | 68, -2.04 | 22, -0.71 |
| 134.8 | A | 74, -1.98 | 14, -0.20 |
| 136.5 | A | 88, -2.43 | 3, -0.07 |
| 138.3 | A | 87, -2.47 | 3, -0.06 |
| 139.0 | A | 87, -2.49 | 1, -0.03 |
| 140.1 | A | 91, -2.65 | 1, -0.02 |
| 142.1 | A | 90, -2.63 | 3, -0.07 |
| 146.6 | A | 89, -2.69 | 1, -0.03 |
| 151.7 | A | 94, -2.97 | 0, -0.01 |
| 153.1 | A | 94, -2.96 | 1, -0.02 |
| 154.7 | A | 93, -2.97 | 1, -0.03 |
| 156.2 | A | 96, -3.11 | 0, -0.01 |
| 161.3 | A | 95, -3.18 | 1, -0.02 |
| 163.1 | A | 93, -3.13 | 0, -0.01 |
| 165.1 | A | 94, -3.22 | 0, -0.01 |
| 166.9 | A | 97, -3.36 | 0, 0.00 |
| 167.6 | A | 94, -3.26 | 1, -0.04 |
| 174.7 | A | 93, -3.36 | 2, -0.07 |
| 176.9 | A | 93, -3.42 | 0, -0.01 |
| 179.2 | A | 95, -3.54 | 1, -0.03 |
| 181.3 | A | 96, -3.62 | 2, -0.05 |
| 184.2 | A | 94, -3.58 | 2, -0.05 |
| 184.5 | A | 92, -3.51 | 1, -0.04 |
| 190.1 | A | 94, -3.72 | 1, -0.04 |
| 190.5 | A | 95, -3.77 | 1, -0.02 |
| 191.7 | A | 93, -3.69 | 1, -0.02 |
| 194.4 | A | 91, -3.68 | 1, -0.04 |
| 196.8 | A | 92, -3.73 | 2, -0.08 |
| 199.5 | A | 91, -3.77 | 1, -0.05 |
| 199.9 | A | 94, -3.90 | 1, -0.02 |
| 204.2 | A | 95, -4.03 | 1, -0.02 |
| 205.4 | A | 95, -4.06 | 0, -0.01 |
| 207.3 | A | 92, -3.95 | 0, -0.02 |
| 207.6 | A | 93, -3.97 | 0, -0.02 |
| 212.5 | A | 92, -4.03 | 0, -0.01 |
| 214.2 | A | 95, -4.21 | 0, -0.01 |
| 217.3 | A | 91, -4.13 | 0, -0.01 |
| 218.0 | A | 93, -4.17 | 0, -0.01 |
| 220.3 | A | 96, -4.37 | 1, -0.04 |
| 221.9 | A | 92, -4.23 | 0, -0.01 |
| 223.4 | A | 96, -4.45 | 0, -0.02 |
| 226.8 | A | 89, -4.20 | 1, -0.05 |
| 228.7 | A | 92, -4.35 | 1, -0.03 |
| 230.4 | A | 94, -4.47 | 1, -0.03 |
| 232.3 | A | 90, -4.32 | 0, -0.01 |
| 233.1 | A | 93, -4.50 | 0, -0.01 |
| 234.1 | A | 89, -4.29 | 0, -0.01 |
| 236.9 | A | 93, -4.55 | 1, -0.04 |
| 240.1 | A | 90, -4.50 | 5, -0.26 |
| 240.8 | A | 90, -4.47 | 1, -0.05 |
| 242.0 | A | 89, -4.46 | 1, -0.04 |
| 244.0 | A | 92, -4.64 | 3, -0.15 |
| 245.6 | A | 88, -4.49 | 0, -0.02 |
| 246.4 | A | 89, -4.53 | 2, -0.07 |
| 248.6 | A | 89, -4.57 | 0, -0.01 |
| 252.0 | A | 88, -4.58 | 2, -0.08 |
| 254.5 | A | 89, -4.66 | 4, -0.22 |
| 258.2 | A | 82, -4.43 | 14, -0.71 |
| 261.1 | A | 82, -4.43 | 10, -0.43 |
| 262.9 | A | 93, -5.07 | 2, -0.09 |
| 264.2 | A | 90, -4.93 | 5, -0.22 |
| 269.1 | A | 95, -5.28 | 2, -0.11 |
| 273.1 | A | 78, -4.40 | 21, -1.07 |
| 274.7 | A | 80, -4.53 | 17, -0.89 |
| 279.0 | A | 88, -5.08 | 6, -0.31 |
| 284.4 | A | 78, -4.56 | 21, -1.11 |
| 286.3 | A | 76, -4.48 | 22, -1.16 |
| 292.8 | A | 70, -4.24 | 28, -1.55 |
| 296.8 | A | 75, -4.58 | 25, -1.37 |
| 301.8 | A | 75, -4.65 | 25, -1.40 |
| 308.5 | A | 79, -5.00 | 20, -1.13 |
| 318.4 | A | 70, -4.60 | 29, -1.76 |
| 321.2 | A | 78, -5.15 | 21, -1.24 |
| 328.6 | A | 85, -5.79 | 1, -0.07 |

For a small change of mass, or a mode that the element dominates, and unless the mode mixes with a near one of its own symmetry, a shift is close to ω[√(1 − s(1 − m/m′)) − 1], where m and m′ are the two masses and s is the element's share of the kinetic energy. That is exact for a diatomic molecule, and for any mode to first order in the change of mass. For the mode at 329 cm⁻¹ (A) with ³⁷Cl that is 328.6 × [√(1 − 0.853 × 0.0410) − 1] = -5.79 cm⁻¹, against -5.79 from the whole matrix. The shifts are harmonic, and leave out the change of volume and the disorder of a mixture of isotopes.

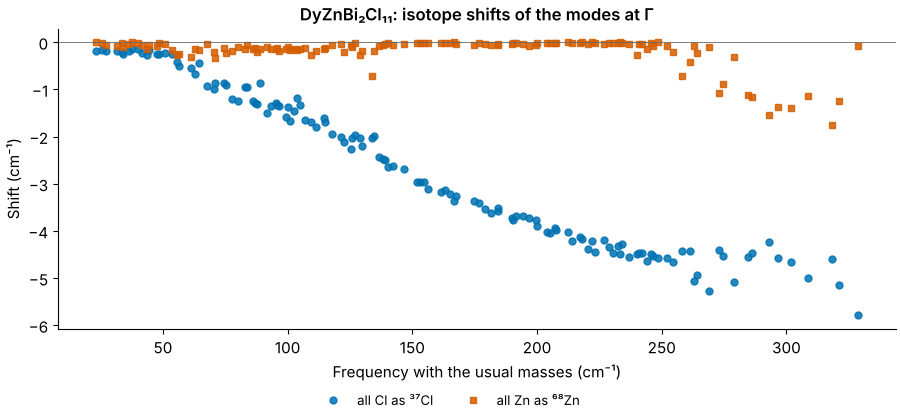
How far each real mode at Γ of ordering F3-18 (P1) moves when all atoms of one element are given another isotope's mass.

## Ordering F3-1 (P1)

It stands for 31% of the polymorph at 300 K. Its modes are its own, so what follows isn't averaged with other orderings.

The modes are from r²SCAN+rVV10, in our DFT code. The log of the vibrations tells of the 4f electrons.

Changing an isotope changes the masses and leaves the force constants alone, so the shifts show which atoms each line belongs to. The dynamical matrix was built again from the force constants that were calculated for the vibrations at Γ, with each of the elements below in turn given another mass, and modes were paired by the overlap of their eigenvectors. A star marks a pair whose squared overlap is under 0.7, where the new mass mixes neighbouring modes and the shift means little. The masses are physical constants.

| Element | Usual mass (amu) | Substituted mass (amu) |
| --- | --- | --- |
| Cl | 35.450 | 36.966 |
| Zn | 65.380 | 67.925 |

| cm⁻¹ | Symmetry | Cl's share (%), and shift with ³⁷Cl (cm⁻¹) | Zn's share (%), and shift with ⁶⁸Zn (cm⁻¹) |
| --- | --- | --- | --- |
| 23.4 | A | 33, -0.17 | 1, 0.00 |
| 24.7 | A | 21, -0.11 | 3, -0.01 |
| 27.9 | A | 38, -0.22 | 14, -0.08 |
| 33.0 | A | 31, -0.21 | 2, -0.01 |
| 33.3 | A | 34, -0.24 | 15, -0.10 |
| 34.7 | A | 35, -0.26 | 20, -0.13 |
| 37.6 | A | 27, -0.21 | 4, -0.03 |
| 38.0 | A | 22, -0.18 | 0, 0.00 |
| 40.5 | A | 26, -0.22 | 10, -0.07 |
| 42.7 | A | 20, -0.18 | 6, -0.05 |
| 43.0 | A | 21, -0.19 | 6, -0.05 |
| 46.4 | A | 22, -0.22 | 8, -0.07 |
| 47.2 | A | 28, -0.28 | 12, -0.10 |
| 49.3 | A | 22, -0.23 | 4, -0.04 |
| 51.9 | A | 32, -0.35 | 14, -0.14 |
| 54.5 | A | 28, -0.32 | 26, -0.26 |
| 56.7 | A | 26, -0.32 | 7, -0.07 |
| 57.8 | A | 48, -0.59 | 22, -0.25 |
| 61.9 | A | 50, -0.66 | 11, -0.15 |
| 62.8 | A | 41, -0.54 | 30, -0.35 |
| 64.2 | A | 43, -0.58 | 7, -0.08 |
| 69.3 | A | 60, -0.90 | 11, -0.16 |
| 69.7 | A | 48, -0.67 | 18, -0.24 |
| 71.4 | A | 60, -0.88 | 15, -0.21 |
| 72.8 | A | 71, -1.10 | 5, -0.07 |
| 74.3 | A | 68, -1.03 | 13, -0.19 |
| 77.4 | A | 57, -0.93 | 14, -0.21 |
| 78.7 | A | 75, -1.22 | 6, -0.09 |
| 80.0 | A | 63, -1.06 | 18, -0.28 |
| 82.8 | A | 54, -0.93 | 5, -0.08 |
| 85.2 | A | 57, -1.06 | 7, -0.12 |
| 86.7 | A | 62, -1.13 | 5, -0.09 |
| 87.2 | A | 73, -1.32 | 10, -0.17 |
| 88.6 | A | 57, -1.08 | 16, -0.26 |
| 89.3 | A | 69, -1.27 | 3, -0.04 |
| 90.5 | A | 66, -1.25 | 6, -0.10 |
| 93.0 | A | 67, -1.34 | 4, -0.07 |
| 94.0 | A | 63, -1.22 | 8, -0.14 |
| 95.0 | A | 68, -1.28 | 3, -0.06 |
| 96.7 | A | 77, -1.54 | 5, -0.09 |
| 99.3 | A | 74, -1.51 | 14, -0.26 |
| 101.6 | A | 72, -1.55 | 8, -0.24 |
| 102.1 | A | 71, -1.49 | 13, -0.18 |
| 104.4 | A | 76, -1.68 | 5, -0.09 |
| 105.7 | A | 58, -1.36* | 10, -0.18 |
| 106.0 | A | 72, -1.46* | 6, -0.13 |
| 109.3 | A | 76, -1.71 | 10, -0.20 |
| 112.2 | A | 76, -1.78 | 11, -0.24 |
| 114.8 | A | 70, -1.67 | 4, -0.09 |
| 117.6 | A | 79, -1.91 | 10, -0.23 |
| 120.2 | A | 85, -2.12 | 5, -0.13 |
| 121.7 | A | 71, -1.80 | 6, -0.12 |
| 122.9 | A | 75, -2.06 | 2, -0.05 |
| 124.2 | A | 69, -1.70 | 1, -0.03 |
| 126.1 | A | 79, -1.91* | 9, -0.27 |
| 126.3 | A | 86, -2.35* | 4, -0.06 |
| 127.6 | A | 89, -2.35 | 4, -0.11 |
| 129.6 | A | 84, -2.24 | 2, -0.05 |
| 131.4 | A | 84, -2.30 | 4, -0.11 |
| 133.3 | A | 67, -1.93 | 25, -0.67 |
| 134.6 | A | 81, -2.18 | 4, -0.08 |
| 136.8 | A | 88, -2.44 | 5, -0.12 |
| 138.4 | A | 83, -2.37 | 3, -0.07 |
| 140.0 | A | 88, -2.52 | 2, -0.06 |
| 145.3 | A | 92, -2.76 | 1, -0.03 |
| 146.0 | A | 93, -2.80 | 1, -0.03 |
| 148.8 | A | 88, -2.69 | 0, -0.01 |
| 152.8 | A | 91, -2.88 | 1, -0.02 |
| 153.4 | A | 91, -2.91 | 0, -0.01 |
| 158.0 | A | 89, -2.92 | 0, -0.01 |
| 162.1 | A | 94, -3.17 | 1, -0.02 |
| 163.1 | A | 92, -3.11 | 1, -0.02 |
| 166.2 | A | 96, -3.31 | 0, -0.01 |
| 167.4 | A | 93, -3.23 | 0, -0.01 |
| 169.8 | A | 92, -3.24 | 1, -0.02 |
| 171.2 | A | 95, -3.36 | 0, -0.01 |
| 175.3 | A | 92, -3.36 | 2, -0.08 |
| 179.4 | A | 93, -3.45 | 1, -0.02 |
| 180.4 | A | 93, -3.45 | 2, -0.06 |
| 182.2 | A | 95, -3.58 | 1, -0.05 |
| 185.1 | A | 91, -3.50 | 5, -0.17 |
| 188.2 | A | 94, -3.68 | 0, -0.02 |
| 191.4 | A | 93, -3.68 | 1, -0.03 |
| 192.1 | A | 95, -3.77 | 0, -0.01 |
| 193.0 | A | 94, -3.74 | 1, -0.04 |
| 195.6 | A | 95, -3.85 | 1, -0.03 |
| 196.8 | A | 91, -3.70 | 1, -0.03 |
| 199.0 | A | 95, -3.92 | 0, -0.01 |
| 202.3 | A | 95, -3.97 | 0, -0.02 |
| 203.2 | A | 92, -3.87 | 1, -0.03 |
| 205.7 | A | 92, -3.91 | 1, -0.03 |
| 206.0 | A | 92, -3.90 | 0, -0.02 |
| 208.7 | A | 93, -4.04 | 0, -0.01 |
| 213.5 | A | 91, -4.02 | 0, -0.02 |
| 215.4 | A | 94, -4.20 | 0, -0.01 |
| 217.9 | A | 91, -4.12 | 0, -0.01 |
| 218.8 | A | 90, -4.07 | 0, -0.01 |
| 221.8 | A | 95, -4.34 | 1, -0.05 |
| 224.4 | A | 96, -4.44 | 0, -0.02 |
| 226.2 | A | 94, -4.40 | 0, -0.01 |
| 228.6 | A | 89, -4.23 | 0, -0.01 |
| 232.4 | A | 90, -4.35 | 1, -0.04 |
| 233.0 | A | 91, -4.39 | 1, -0.03 |
| 235.8 | A | 94, -4.63 | 0, -0.02 |
| 236.1 | A | 92, -4.45 | 0, -0.01 |
| 238.8 | A | 90, -4.47 | 2, -0.13 |
| 240.5 | A | 88, -4.40 | 9, -0.38 |
| 242.3 | A | 92, -4.63 | 0, -0.02 |
| 243.3 | A | 91, -4.58 | 0, -0.01 |
| 245.7 | A | 90, -4.63 | 0, -0.02 |
| 245.9 | A | 89, -4.47 | 1, -0.03 |
| 248.8 | A | 91, -4.69 | 1, -0.04 |
| 250.0 | A | 91, -4.69 | 0, -0.01 |
| 254.4 | A | 87, -4.57 | 2, -0.13 |
| 255.8 | A | 78, -4.15 | 21, -1.02 |
| 261.5 | A | 93, -5.02 | 2, -0.13 |
| 263.0 | A | 87, -4.73 | 5, -0.26 |
| 265.5 | A | 90, -4.91 | 7, -0.34 |
| 269.6 | A | 78, -4.40 | 20, -1.05 |
| 272.6 | A | 93, -5.22 | 2, -0.07 |
| 274.0 | A | 79, -4.54 | 17, -0.93 |
| 276.7 | A | 86, -4.90 | 10, -0.46 |
| 281.2 | A | 81, -4.74 | 13, -0.70 |
| 285.5 | A | 89, -5.23 | 6, -0.36 |
| 286.5 | A | 81, -4.76 | 17, -0.85 |
| 293.6 | A | 75, -4.53 | 24, -1.34 |
| 298.9 | A | 77, -4.74 | 23, -1.26 |
| 302.2 | A | 68, -4.21 | 32, -1.78 |
| 306.8 | A | 77, -4.85 | 23, -1.26 |
| 320.3 | A | 79, -5.20 | 21, -1.22 |
| 322.7 | A | 73, -4.84 | 26, -1.57 |
| 328.0 | A | 84, -5.65 | 4, -0.19 |

For a small change of mass, or a mode that the element dominates, and unless the mode mixes with a near one of its own symmetry, a shift is close to ω[√(1 − s(1 − m/m′)) − 1], where m and m′ are the two masses and s is the element's share of the kinetic energy. That is exact for a diatomic molecule, and for any mode to first order in the change of mass. For the mode at 328 cm⁻¹ (A) with ³⁷Cl that is 328.0 × [√(1 − 0.838 × 0.0410) − 1] = -5.69 cm⁻¹, against -5.65 from the whole matrix. The shifts are harmonic, and leave out the change of volume and the disorder of a mixture of isotopes.

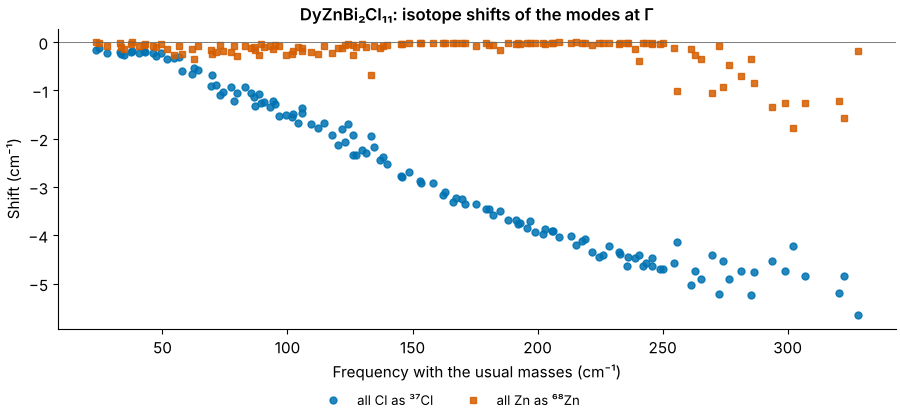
How far each real mode at Γ of ordering F3-1 (P1) moves when all atoms of one element are given another isotope's mass.
